# The vibrations of Zr2Si3Se9O

The nominal charges in Zr2Si3Se9O are Zr +4, Si +4, Se -2 and O -2. These are the harmonic vibrations of its low states, in a learned interatomic potential.

## S1, at 0.0 meV/atom

Harmonic phonons, in a supercell of 135 atoms: the mean frequency is 6.84 THz and the highest 32.92 THz.
At the few wave vectors tested for instability, no mode lies below 0.3i THz.
The zero-point energy is 42.4 meV/atom. The vibrational free energy is -8.8 meV/atom at 300 K and -298.2 at 900 K, with entropies of 3.79 and 6.90 k per atom.

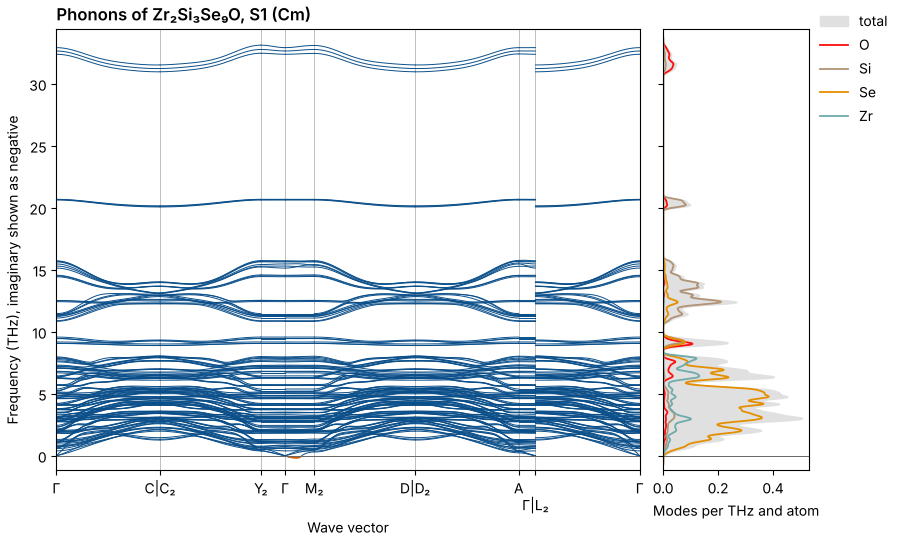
The phonon dispersion of S1, the lowest state, and its density of states by element, from finite displacements in a supercell of 1080 atoms in the learned potential, with no splitting of longitudinal and transverse optical modes at Γ. A branch dips to 0.16i THz, but only where it is interpolated: at the wave vectors that the supercell holds, none is imaginary. The top tenth of the frequency range, which ends near 33.1 THz, is 79% O and 21% Si by kinetic energy, and the lowest 15% of the modes are 78% Se.

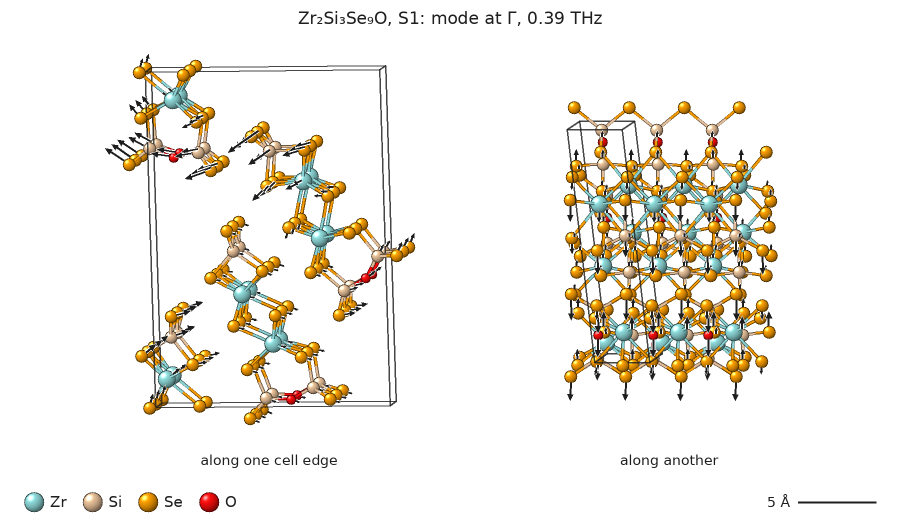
The lowest optical mode at Γ, in S1: 0.39 THz (13 cm⁻¹). By kinetic energy it is 79% Se and 11% Si. The arrows give the atoms' displacements, much enlarged and seen along two edges of the cell. Those under 15% of the largest are left out.

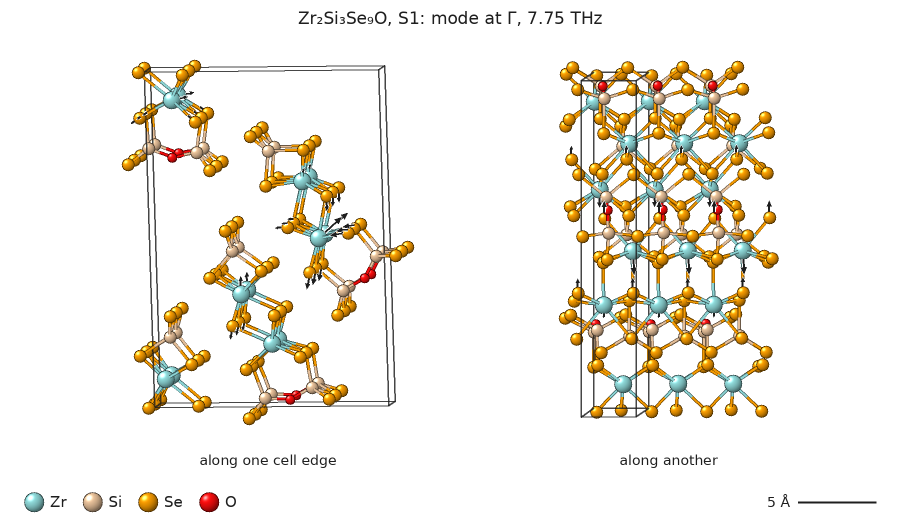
The mode at Γ in which Zr carries most of the motion, in S1: 7.75 THz (259 cm⁻¹). By kinetic energy it is 58% Zr and 41% Se. The arrows give the atoms' displacements, much enlarged and seen along two edges of the cell. Those under 15% of the largest are left out.

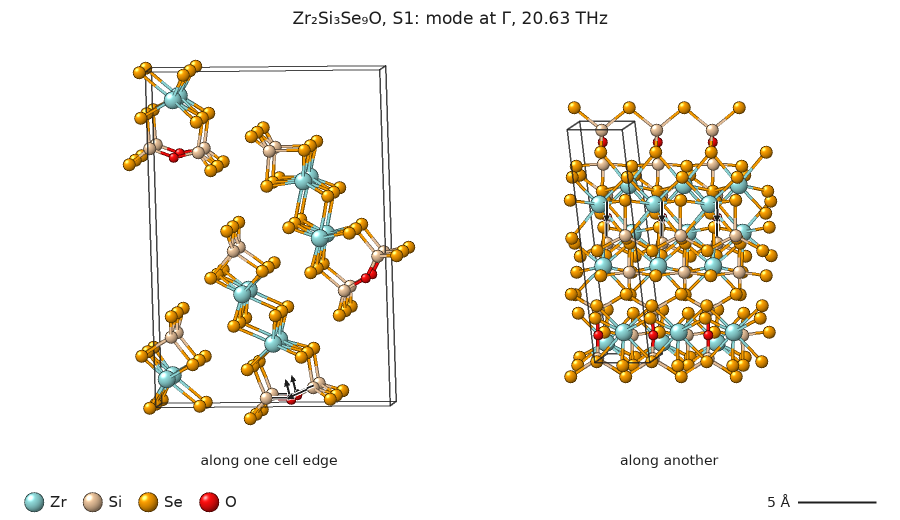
The mode at Γ in which Si carries most of the motion, in S1: 20.63 THz (688 cm⁻¹). By kinetic energy it is 86% Si and 13% O. The arrows give the atoms' displacements, much enlarged and seen along two edges of the cell. Those under 15% of the largest are left out.

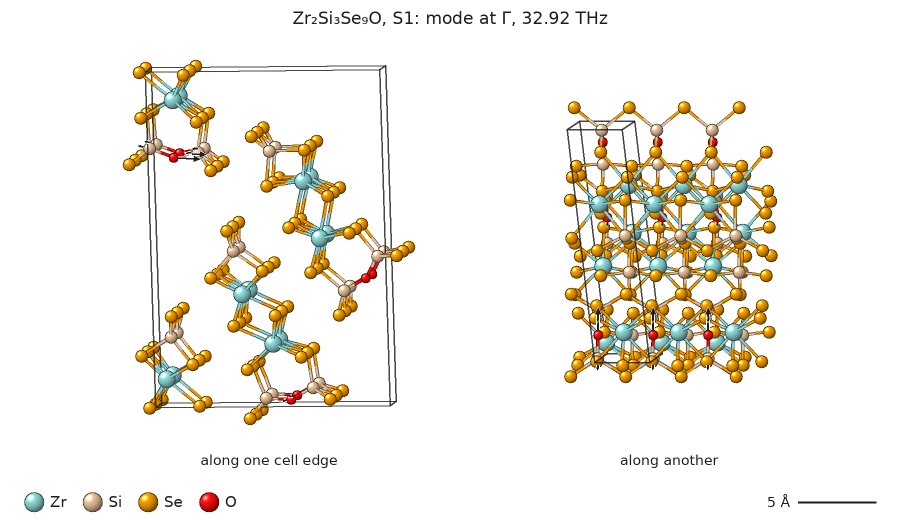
The highest mode at Γ, in S1: 32.92 THz (1098 cm⁻¹). By kinetic energy it is 78% O and 22% Si. The arrows give the atoms' displacements, much enlarged and seen along two edges of the cell. Those under 15% of the largest are left out.

## S2, at +3.0 meV/atom

Harmonic phonons, in a supercell of 135 atoms: the mean frequency is 6.83 THz and the highest 32.93 THz.
This small supercell only interpolates most wave vectors, so imaginary modes in it are weak evidence of instability. They came out at q = (0, 0.5, 0.5), 0.39i THz (its cell is too large to follow).
The zero-point energy is 42.4 meV/atom. The vibrational free energy is -9.0 meV/atom at 300 K and -298.8 at 900 K, with entropies of 3.79 and 6.91 k per atom.

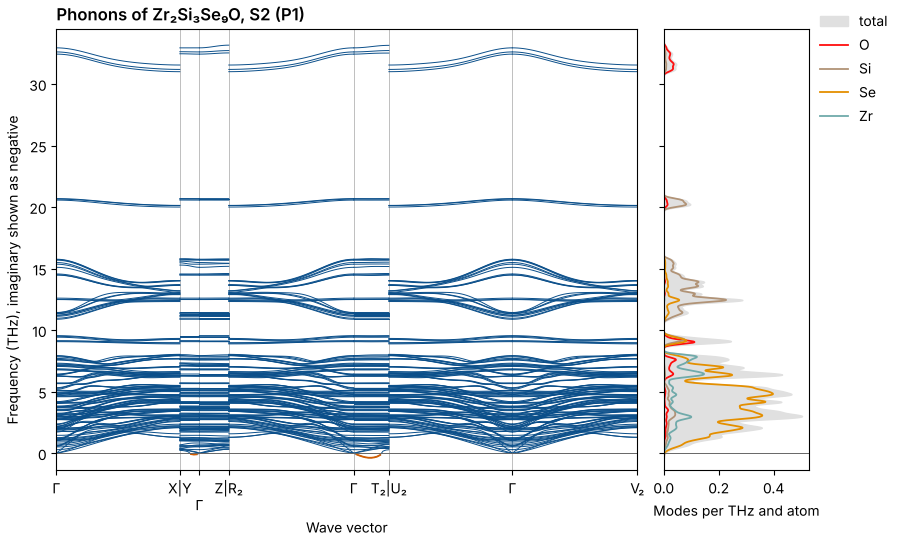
The phonon dispersion of S2, at +3.0 meV/atom, and its density of states by element, from finite displacements in a supercell of 1080 atoms in the learned potential, with no splitting of longitudinal and transverse optical modes at Γ. A branch dips to 0.37i THz, but only where it is interpolated: at the wave vectors that the supercell holds, none is imaginary. The search's smaller supercell had given 0.39i THz at q = (0, 0.5, 0.5), which this one doesn't bear out. The top tenth of the frequency range, which ends near 33.1 THz, is 79% O and 21% Si by kinetic energy, and the lowest 15% of the modes are 78% Se.

## S3, at +3.1 meV/atom

Harmonic phonons, in a supercell of 135 atoms: the mean frequency is 6.83 THz and the highest 33.16 THz.
At the few wave vectors tested for instability, no mode lies below 0.3i THz.
The zero-point energy is 42.4 meV/atom. The vibrational free energy is -9.2 meV/atom at 300 K and -299.2 at 900 K, with entropies of 3.80 and 6.91 k per atom.

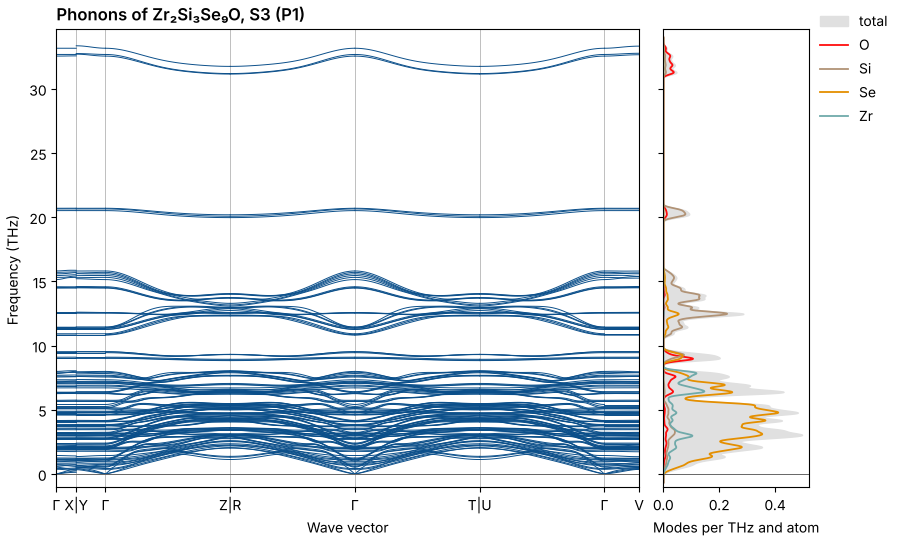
The phonon dispersion of S3, at +3.1 meV/atom, and its density of states by element, from finite displacements in a supercell of 1080 atoms in the learned potential, with no splitting of longitudinal and transverse optical modes at Γ. No branch is imaginary. The top tenth of the frequency range, which ends near 33.3 THz, is 79% O and 21% Si by kinetic energy, and the lowest 15% of the modes are 78% Se.
